# Thermal conductivity of the lattice: Th4Sc2Pd2O13, polymorph F3

The DFT runs are in VASP (r²SCAN+rVV10).

The nominal charges in Th4Sc2Pd2O13 are Th +4, Sc +3, Pd +2 and O -2.

The potential here is PET-OMat (pet-omat-s v1.0.0), an open one that learned PBE and covers these elements. It has no spin–orbit coupling, and no bar covers that. Th is given a mass of 232.04, and the heat and damage of radioactive decay are left out.

Phonons carry heat in two ways. Each mode travels as a particle until it is scattered, which gives κ = Σ c·v·v·τ/V from its heat capacity c, group velocity v and lifetime τ. Where branches lie closer together than their widths, heat also passes between them like a wave. That second part, the coherence, comes from the terms of the Green–Kubo formula that join two different branches at one wave vector, each weighted by a Lorentzian of their difference in frequency with the sum of their widths. It is negligible in simple crystals, but its share grows with temperature, and it can dominate in large or soft cells. Both need the modes' widths, and so the cubic part of the energy.

Polymorph F3's values are those of ordering F3-1 (C2, 21 atoms) alone. It stands for 100% of the weight at 300 K, which is its own and that of any other orderings that weren't calculated and are assigned to it. It is periodic, so disorder among the sites isn't included.

## Polymorph F3

The structure (21 atoms in the primitive cell) is at rest in the potential, and its harmonic constants come from a supercell of 357 atoms.

### How anharmonic it is

Six supercells were drawn at each temperature from the harmonic phonons' own distribution of displacements, with zero-point motion and without modes under 0.3 THz. The measure is the rms of the force that the harmonic constants miss, over the rms of the whole force. Perturbation theory is taken here to be rough where that passes 0.4.

| T (K) | All atoms | O | Sc | Pd | Th |
| --- | --- | --- | --- | --- | --- |
| 100 | 0.166 | 0.154 | 0.211 | 0.167 | 0.183 |
| 300 | 0.228 | 0.219 | 0.303 | 0.187 | 0.240 |
| 600 | 0.293 | 0.290 | 0.376 | 0.233 | 0.292 |

### Third-order force constants

Each atom of the primitive cell was moved by ±0.03 Å along each axis, together with each atom within 5.17 Å of it, in a supercell of 147 atoms. That took 33,588 supercells. From the force F on a third atom, Φ = −[F(+,+) − F(+,−) − F(−,+) + F(−,−)]/(4h²), where h is the step. The constants were kept for the 20,517 ordered sets of three atoms, the first in the primitive cell, that all lie within that range of one another. They should not depend on the order of the three, and averaging over the orders changed them by 0.50%. They should also sum to zero over any one atom, since moving the whole crystal costs nothing. The cut-off breaks that rule slightly, and restoring it changed them by 2.27%.

### Widths

A mode decays into two others, or merges with one, at a rate given by the golden rule, and its width is that rate over 2π. The sum runs over a mesh of 300 wave vectors, of which 151 are distinct, with tetrahedra for the conservation of energy. Natural isotopes add a width that doesn't depend on temperature. Widths here are full widths in THz, and a lifetime is τ = 1/(2π × width). These are the optical modes at Γ. The rule fails for a mode that is wider than its frequency, and overstates the isotopes' width in a flat branch. No separate long-range electric term is added to the phonons, so the splitting of longitudinal from transverse optical modes is missing at Γ and rough near it.

| Mode | THz | Width at 100 K | 300 K | 600 K | From isotopes | Lifetime at 300 K (ps) |
| --- | --- | --- | --- | --- | --- | --- |
| 4 | 2.30 | 0.0162 | 0.0753 | 0.1605 | 0.0000 | 2.11 |
| 5 | 2.57 | 0.0038 | 0.0211 | 0.0462 | 0.0000 | 7.54 |
| 6 | 2.65 | 0.0042 | 0.0244 | 0.0540 | 0.0001 | 6.51 |
| 7 | 2.66 | 0.0047 | 0.0260 | 0.0568 | 0.0001 | 6.08 |
| 8 | 2.79 | 0.0046 | 0.0256 | 0.0560 | 0.0000 | 6.22 |
| 9 | 2.87 | 0.0091 | 0.0469 | 0.1011 | 0.0000 | 3.39 |
| 10 | 3.16 | 0.0077 | 0.0422 | 0.0923 | 0.0003 | 3.74 |
| 11 | 3.25 | 0.0043 | 0.0248 | 0.0545 | 0.0020 | 5.94 |
| 12 | 3.37 | 0.0106 | 0.0556 | 0.1200 | 0.0051 | 2.62 |
| 13 | 3.67 | 0.0130 | 0.0667 | 0.1443 | 0.0001 | 2.38 |
| 14 | 4.35 | 0.0131 | 0.0621 | 0.1335 | 0.0019 | 2.49 |
| 15 | 4.37 | 0.0227 | 0.0936 | 0.1983 | 0.0012 | 1.68 |
| 16 | 4.66 | 0.0251 | 0.1098 | 0.2336 | 0.0005 | 1.44 |
| 17 | 4.78 | 0.0220 | 0.0874 | 0.1839 | 0.0011 | 1.80 |
| 18 | 4.94 | 0.0169 | 0.0703 | 0.1489 | 0.0027 | 2.18 |
| 19 | 5.77 | 0.0400 | 0.1759 | 0.3749 | 0.0004 | 0.903 |
| 20 | 5.84 | 0.0188 | 0.0785 | 0.1664 | 0.0013 | 1.99 |
| 21 | 6.28 | 0.0449 | 0.1942 | 0.4178 | 0.0000 | 0.819 |
| 22 | 6.78 | 0.0416 | 0.1795 | 0.3830 | 0.0001 | 0.886 |
| 23 | 7.43 | 0.0541 | 0.2110 | 0.4465 | 0.0004 | 0.753 |
| 24 | 7.54 | 0.0825 | 0.3276 | 0.6949 | 0.0003 | 0.485 |
| 25 | 7.88 | 0.0477 | 0.1922 | 0.4094 | 0.0002 | 0.828 |
| 26 | 7.92 | 0.0728 | 0.2728 | 0.5725 | 0.0005 | 0.582 |
| 27 | 8.23 | 0.0525 | 0.2004 | 0.4217 | 0.0003 | 0.793 |
| 28 | 8.33 | 0.0654 | 0.2692 | 0.5740 | 0.0003 | 0.591 |
| 29 | 8.50 | 0.0819 | 0.2748 | 0.5703 | 0.0007 | 0.578 |
| 30 | 8.55 | 0.0618 | 0.2473 | 0.5281 | 0.0004 | 0.643 |
| 31 | 8.70 | 0.0635 | 0.2396 | 0.5064 | 0.0003 | 0.664 |
| 32 | 8.99 | 0.0804 | 0.2675 | 0.5540 | 0.0005 | 0.594 |
| 33 | 9.03 | 0.0744 | 0.2515 | 0.5249 | 0.0008 | 0.631 |
| 34 | 9.52 | 0.1011 | 0.3128 | 0.6454 | 0.0003 | 0.508 |
| 35 | 9.83 | 0.0760 | 0.2701 | 0.5671 | 0.0004 | 0.588 |
| 36 | 9.88 | 0.1175 | 0.3419 | 0.6960 | 0.0004 | 0.465 |
| 37 | 10.18 | 0.0788 | 0.2289 | 0.4656 | 0.0006 | 0.693 |
| 38 | 10.60 | 0.1110 | 0.3296 | 0.6723 | 0.0010 | 0.481 |
| 39 | 10.74 | 0.1682 | 0.4388 | 0.8748 | 0.0006 | 0.362 |
| 40 | 10.87 | 0.0989 | 0.2643 | 0.5292 | 0.0017 | 0.598 |
| 41 | 11.28 | 0.1233 | 0.3071 | 0.6052 | 0.0013 | 0.516 |
| 42 | 11.53 | 0.1012 | 0.2569 | 0.5084 | 0.0017 | 0.616 |
| 43 | 11.62 | 0.0978 | 0.2414 | 0.4753 | 0.0009 | 0.657 |
| 44 | 11.97 | 0.1410 | 0.3443 | 0.6772 | 0.0007 | 0.461 |
| 45 | 12.01 | 0.1036 | 0.2531 | 0.4982 | 0.0009 | 0.627 |
| 46 | 12.40 | 0.1025 | 0.2517 | 0.4962 | 0.0015 | 0.629 |
| 47 | 12.64 | 0.1168 | 0.2717 | 0.5294 | 0.0004 | 0.585 |
| 48 | 12.88 | 0.1113 | 0.2579 | 0.5023 | 0.0011 | 0.614 |
| 49 | 13.16 | 0.1459 | 0.3486 | 0.6823 | 0.0011 | 0.455 |
| 50 | 13.35 | 0.1018 | 0.2433 | 0.4767 | 0.0027 | 0.647 |
| 51 | 13.53 | 0.0829 | 0.2012 | 0.3956 | 0.0129 | 0.744 |
| 52 | 13.77 | 0.1308 | 0.3047 | 0.5943 | 0.0013 | 0.520 |
| 53 | 14.09 | 0.1483 | 0.3254 | 0.6265 | 0.0009 | 0.488 |
| 54 | 14.17 | 0.1212 | 0.2650 | 0.5100 | 0.0008 | 0.599 |
| 55 | 15.22 | 0.1328 | 0.2645 | 0.4999 | 0.0037 | 0.593 |
| 56 | 15.61 | 0.1832 | 0.3601 | 0.6791 | 0.0014 | 0.440 |
| 57 | 16.40 | 0.3230 | 0.5864 | 1.0835 | 0.0013 | 0.271 |
| 58 | 16.61 | 0.2377 | 0.4338 | 0.8014 | 0.0040 | 0.364 |
| 59 | 16.84 | 0.3339 | 0.5964 | 1.0961 | 0.0036 | 0.265 |
| 60 | 16.98 | 0.2975 | 0.5260 | 0.9647 | 0.0023 | 0.301 |
| 61 | 17.62 | 0.0873 | 0.1541 | 0.2820 | 0.0105 | 0.967 |
| 62 | 17.97 | 0.2475 | 0.4212 | 0.7644 | 0.0023 | 0.376 |
| 63 | 18.34 | 0.2489 | 0.4159 | 0.7510 | 0.0045 | 0.379 |

Over the whole mesh at 300 K, with the branches numbered by frequency and the means weighted by heat capacity:

| Branch | Mean THz | Heat capacity (kJ/(m³ K)) | Mean speed (km/s) | Mean width (THz) | Particle conductivity (mW/(m K)) |
| --- | --- | --- | --- | --- | --- |
| 1 | 1.72 | 47.7 | 1.688 | 0.0303 | 807.5 |
| 2 | 1.96 | 47.6 | 1.499 | 0.0314 | 842.1 |
| 3 | 2.24 | 47.5 | 1.342 | 0.0340 | 544.4 |
| 4 | 2.47 | 47.5 | 0.967 | 0.0340 | 116.3 |
| 5 | 2.65 | 47.4 | 0.834 | 0.0327 | 67.7 |
| 6 | 2.83 | 47.3 | 0.892 | 0.0326 | 85.3 |
| 7 | 2.99 | 47.2 | 0.820 | 0.0337 | 72.8 |
| 8 | 3.17 | 47.1 | 0.726 | 0.0385 | 43.0 |
| 9 | 3.33 | 47.0 | 0.628 | 0.0392 | 35.8 |
| 10 | 3.47 | 46.9 | 0.672 | 0.0453 | 32.2 |
| 11 | 3.62 | 46.8 | 0.774 | 0.0471 | 41.8 |
| 12 | 3.81 | 46.7 | 0.901 | 0.0551 | 48.7 |
| 13 | 4.09 | 46.5 | 0.808 | 0.0636 | 33.2 |
| 14 | 4.34 | 46.3 | 0.752 | 0.0848 | 22.0 |
| 15 | 4.50 | 46.1 | 0.739 | 0.0970 | 17.4 |
| 16 | 4.73 | 45.9 | 0.589 | 0.0952 | 10.9 |
| 17 | 4.86 | 45.8 | 0.570 | 0.1076 | 8.8 |
| 18 | 5.12 | 45.5 | 0.761 | 0.1007 | 18.0 |
| 19 | 5.74 | 44.9 | 0.860 | 0.1799 | 19.5 |
| 20 | 5.94 | 44.7 | 0.639 | 0.1918 | 6.1 |
| 21 | 6.45 | 44.1 | 0.488 | 0.2387 | 2.8 |
| 22 | 6.62 | 43.9 | 0.436 | 0.2247 | 2.4 |
| 23 | 6.97 | 43.4 | 0.881 | 0.2722 | 7.9 |
| 24 | 7.25 | 43.1 | 0.632 | 0.2833 | 4.0 |
| 25 | 7.54 | 42.7 | 0.780 | 0.2525 | 6.4 |
| 26 | 7.77 | 42.4 | 0.609 | 0.2554 | 3.9 |
| 27 | 7.99 | 42.1 | 0.671 | 0.2369 | 5.2 |
| 28 | 8.23 | 41.8 | 0.826 | 0.2558 | 7.2 |
| 29 | 8.48 | 41.4 | 0.669 | 0.2570 | 4.7 |
| 30 | 8.70 | 41.1 | 0.722 | 0.2695 | 5.2 |
| 31 | 8.89 | 40.8 | 0.732 | 0.2752 | 5.1 |
| 32 | 9.11 | 40.4 | 0.763 | 0.2887 | 5.7 |
| 33 | 9.32 | 40.1 | 0.857 | 0.2809 | 6.9 |
| 34 | 9.57 | 39.7 | 0.932 | 0.2926 | 7.6 |
| 35 | 9.82 | 39.3 | 0.753 | 0.2933 | 4.8 |
| 36 | 10.09 | 38.9 | 0.638 | 0.2850 | 3.6 |
| 37 | 10.33 | 38.5 | 0.652 | 0.2616 | 4.8 |
| 38 | 10.55 | 38.2 | 0.658 | 0.2671 | 3.9 |
| 39 | 10.78 | 37.8 | 0.705 | 0.2877 | 4.2 |
| 40 | 10.98 | 37.5 | 0.655 | 0.2679 | 3.9 |
| 41 | 11.17 | 37.1 | 0.638 | 0.2754 | 3.6 |
| 42 | 11.49 | 36.6 | 0.708 | 0.2668 | 4.3 |
| 43 | 11.74 | 36.2 | 0.616 | 0.2801 | 3.2 |
| 44 | 12.01 | 35.7 | 0.808 | 0.2847 | 5.2 |
| 45 | 12.24 | 35.3 | 0.774 | 0.2765 | 4.8 |
| 46 | 12.45 | 34.9 | 0.810 | 0.2731 | 5.3 |
| 47 | 12.89 | 34.2 | 0.712 | 0.2684 | 4.1 |
| 48 | 13.11 | 33.8 | 0.605 | 0.2730 | 3.3 |
| 49 | 13.35 | 33.4 | 0.490 | 0.2788 | 2.0 |
| 50 | 13.54 | 33.0 | 0.383 | 0.2127 | 1.8 |
| 51 | 13.79 | 32.6 | 0.642 | 0.3026 | 3.0 |
| 52 | 14.00 | 32.2 | 0.566 | 0.3294 | 2.1 |
| 53 | 14.32 | 31.6 | 0.783 | 0.3331 | 3.8 |
| 54 | 14.61 | 31.1 | 0.818 | 0.3319 | 4.1 |
| 55 | 15.41 | 29.7 | 0.438 | 0.2906 | 1.7 |
| 56 | 15.83 | 29.0 | 0.617 | 0.3495 | 2.3 |
| 57 | 16.40 | 27.9 | 0.767 | 0.5303 | 2.2 |
| 58 | 16.62 | 27.6 | 0.685 | 0.5139 | 1.9 |
| 59 | 16.91 | 27.1 | 0.663 | 0.5051 | 1.8 |
| 60 | 17.14 | 26.7 | 0.656 | 0.5221 | 1.5 |
| 61 | 17.66 | 25.7 | 0.623 | 0.2481 | 2.5 |
| 62 | 18.25 | 24.7 | 0.904 | 0.4276 | 4.3 |
| 63 | 18.71 | 24.0 | 0.865 | 0.4661 | 2.7 |

The heat capacity comes to 2.47 MJ/(m³ K), and the last column to 3.05 W/(m K). The mean mode moves at 0.76 km/s and has a width of 0.21 THz, against a mean spacing between branches of 19.00/63 = 0.30 THz. Weighted by the particle conductivity, the median speed is 2.70 km/s, the median lifetime 12 ps and the median mean free path 35 nm.

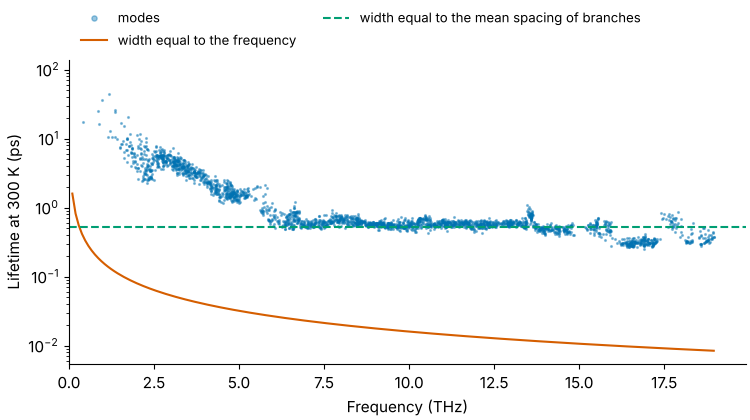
The lifetimes at 300 K of 2,500 modes of F3, picked at random from the mesh's distinct wave vectors. Modes below the dashed line overlap their neighbours, as do some above it where branches crowd. Below the solid line a mode would hardly oscillate, and none of those drawn lies there.

### The conductivity

Conductivities are in W/(m K). x, y and z are the Cartesian axes in which the conventional cell's unit vectors are a = (1.000, 0.000, 0.000), b = (0.000, 1.000, 0.000), c = (−0.151, 0.000, 0.989).

| T (K) | xx | yy | zz | yz | xz | xy | Mean as particles | Mean between branches | Mean in total | Width ÷ frequency, capped at 100%, mean by heat capacity |
| --- | --- | --- | --- | --- | --- | --- | --- | --- | --- | --- |
| 50 | 51.171 | 69.887 | 43.122 | −7.744 | 1.932 | −2.503 | 54.719 | 0.008 | 54.727 | 0.1% |
| 100 | 13.545 | 18.293 | 10.828 | −1.752 | 0.397 | −0.591 | 14.136 | 0.086 | 14.222 | 0.5% |
| 150 | 7.282 | 9.730 | 5.779 | −0.864 | 0.159 | −0.298 | 7.382 | 0.215 | 7.597 | 1.0% |
| 200 | 5.120 | 6.719 | 4.073 | −0.566 | 0.079 | −0.198 | 4.972 | 0.332 | 5.304 | 1.5% |
| 300 | 3.468 | 4.369 | 2.779 | −0.337 | 0.021 | −0.120 | 3.046 | 0.493 | 3.539 | 2.3% |
| 400 | 2.783 | 3.383 | 2.244 | −0.243 | −0.002 | −0.086 | 2.215 | 0.588 | 2.803 | 3.2% |
| 500 | 2.403 | 2.836 | 1.948 | −0.191 | −0.013 | −0.068 | 1.747 | 0.649 | 2.396 | 4.0% |
| 600 | 2.159 | 2.486 | 1.758 | −0.158 | −0.020 | −0.056 | 1.445 | 0.690 | 2.134 | 4.8% |
| 750 | 1.920 | 2.145 | 1.573 | −0.126 | −0.026 | −0.044 | 1.149 | 0.731 | 1.879 | 6.0% |
| 900 | 1.762 | 1.922 | 1.451 | −0.105 | −0.030 | −0.036 | 0.954 | 0.758 | 1.712 | 7.3% |

At 300 K the principal values are 2.71, 3.45 and 4.45, and the terms between branches give 14% of the mean. From 300 to 600 K the mean goes as T to the power −0.73, where particles with a classical heat capacity would give −1. The value at 50 K hangs on few modes, and is the least sure.

With the heat capacity C, the mean conductivity gives the diffusivity κ/C, which sets how fast a change of temperature spreads, and the effusivity √(κC), which sets how much heat a surface takes up.

| T (K) | κ (W/(m K)) | C (MJ/(m³ K)) | Diffusivity (mm²/s) | Effusivity (W √s/(m² K)) |
| --- | --- | --- | --- | --- |
| 100 | 14.2 | 1.08 | 13.2 | 3910 |
| 300 | 3.54 | 2.47 | 1.43 | 2960 |
| 600 | 2.13 | 2.87 | 0.744 | 2470 |

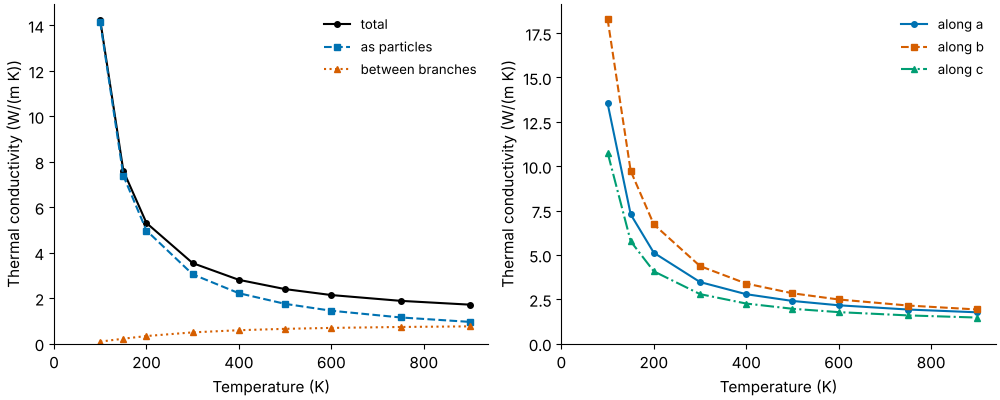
The lattice's thermal conductivity of F3, from the first run (on a mesh, with Lorentzian lines), as the mean over directions with its two parts (left), and in total along the conventional cell's axes (right).

### Which phonons carry it

| Frequency (THz) | Particle conductivity at 300 K (mW/(m K)) |
| --- | --- |
| 0.00 to 0.95 | 588.7 |
| 0.95 to 1.90 | 1361.5 |
| 1.90 to 2.85 | 519.0 |
| 2.85 to 3.79 | 235.5 |
| 3.79 to 4.74 | 112.4 |
| 4.74 to 5.69 | 45.9 |
| 5.69 to 6.64 | 14.4 |
| 6.64 to 7.59 | 18.3 |
| 7.59 to 8.54 | 21.7 |
| 8.54 to 9.48 | 23.9 |
| 9.48 to 10.43 | 20.5 |
| 10.43 to 11.38 | 16.7 |
| 11.38 to 12.33 | 16.4 |
| 12.33 to 13.28 | 13.3 |
| 13.28 to 14.23 | 9.1 |
| 14.23 to 15.17 | 7.4 |
| 15.17 to 16.12 | 4.0 |
| 16.12 to 17.07 | 6.1 |
| 17.07 to 18.02 | 4.0 |
| 18.02 to 18.97 | 6.7 |

| Mean free path up to (nm) | Share of the particle conductivity |
| --- | --- |
| 0.24 | 0.3% |
| 0.48 | 2.1% |
| 0.96 | 5.8% |
| 1.9 | 8.6% |
| 3.9 | 14.6% |
| 7.7 | 25.2% |
| 15 | 35.3% |
| 31 | 47.5% |
| 62 | 63.8% |
| 124 | 79.1% |

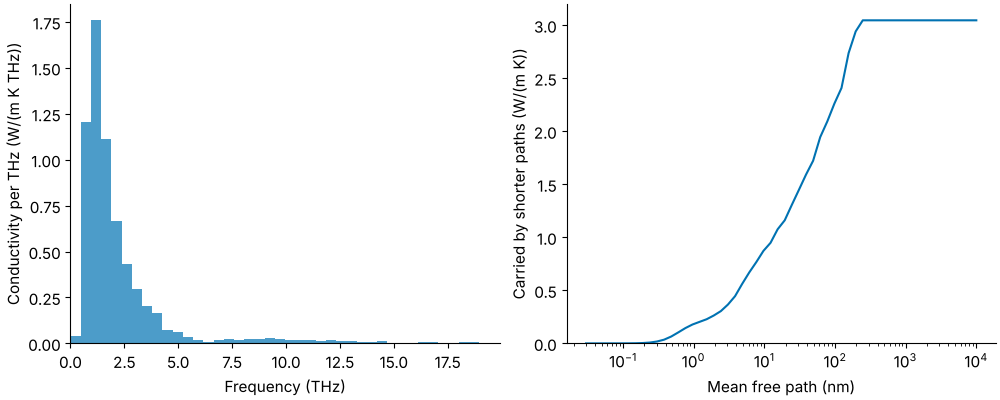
Which phonons of F3 carry the particle part of the conductivity at 300 K, by frequency (left) and accumulated over mean free path (right). Half of it comes from under 1.5 THz, and half from paths shorter than 35 nm.

Walls a distance L apart add a rate of about v/L to each mode. This is the mean conductivity with them, taking the terms between branches as unchanged, beside that of an isotopically pure crystal.

| T (K) | Large crystal | L = 10 nm | L = 30 nm | L = 100 nm | L = 1,000 nm | No isotopes |
| --- | --- | --- | --- | --- | --- | --- |
| 100 | 14.2 | 1.62 | 3.11 | 5.55 | 11.1 | 14.4 |
| 300 | 3.54 | 1.52 | 2.04 | 2.65 | 3.37 | 3.55 |
| 600 | 2.13 | 1.36 | 1.62 | 1.88 | 2.10 | 2.14 |

### Convergence

At 300 K, as means over directions in W/(m K):

| Run | Wave vectors | Range of the constants (Å) | As particles | Between branches | Total |
| --- | --- | --- | --- | --- | --- |
| Main | 300 | 5.17 | 3.046 | 0.493 | 3.539 |
| Coarser mesh | 128 | 5.17 | 2.653 | 0.496 | 3.149 |
| Coarser mesh and shorter range | 128 | 4.25 | 2.819 | 0.494 | 3.313 |

The bar below also uses the test against r²SCAN+rVV10 that was made for the thermal expansion, in which the potential's harmonic forces were 0.97 times DFT's, and its anharmonic ones 1.02 times.

The runs' differences give an error bar on the mean at 300 K. Where the finer mesh gives more, what a mesh misses is taken to go as its spacing. The particle part goes as the harmonic constants to the power 3.5, over the square of the cubic ones, and the coherence roughly as the root of the harmonic ones. Scaling each set to match DFT's forces gives the last two rows.

| Source | Arithmetic | Change (W/(m K)) |
| --- | --- | --- |
| Mesh, carried on to an endless one | (3.539 − 3.149)/(∛(300/128) − 1) | 1.188 |
| Range of the constants | 3.313 − 3.149 | 0.164 |
| The potential against DFT, in the particle part | 3.046 × (1.02²/0.97^3.5 − 1) | 0.480 |
| The potential against DFT, in the coherence | 0.493 × (1/√0.97 − 1) | 0.008 |

The root of the sum of their squares is 1.292 W/(m K).

A finite mesh misses the longest sound waves, and relaxation times treat collisions that keep the crystal momentum as if they resisted the flow. Both tend to make the value too low, and leaving out four-phonon scattering and defects makes it too high.

## The polymorph's values

At 300 K the mean is 3.5 ± 1.3 W/(m K). That bar is the mean's alone, and covers the mesh and the range of the third-order constants, and the potential's difference from DFT. It doesn't cover the harmonic supercell's size, four-phonon scattering, the shift of frequencies with temperature or defects, which may matter more.

At 300 K F3 conducts 3.47, 4.37 and 2.79 W/(m K) along its conventional axes a, b and c. Half of its particle part comes from mean free paths under 35 nm, and grains of 30 nm would bring the mean down to 2.04 W/(m K).

In F3 a coarser mesh changes the value at 300 K by −11%, so it isn't converged to better than that. As relaxed in the potential, F3 has only the symmetry P1 within the tolerance used, so tensors' entries that DFT's C2 forbids, and small differences between its equal sites, shouldn't be trusted. This potential isn't exactly invariant under rotation, so that need not be a real distortion. No separate long-range electric term is added to the phonons, so the splitting of longitudinal from transverse optical modes is missing at Γ and rough near it. The values are for a perfect crystal, and assume that the phase survives at each temperature.


